# Carrier masses: Rb3Er2Cl3O12, polymorph S9

The bands are VASP's, in r²SCAN, with a Hubbard U where the polymorph has one.

The nominal charges in Rb3Er2Cl3O12 are Rb +1, Er +3, Cl +5 and O -2.

## Carrier masses of Rb3Er2Cl3O12 (S9)

The values are those of state S9, which stands for the polymorph.

### The bands

The cell, in Å, is the one relaxed in r²SCAN+rVV10, with 40 atoms. Tensors below are in its Cartesian frame, directions in square brackets are the nearest short multiples of its vectors, within 8°, and k-points are fractions of its reciprocal vectors.

```
    6.3308    -0.0030    -0.0004
   -1.0508     6.5159     0.0003
   -1.9395    -1.1631    19.5366
```

The density was found in r²SCAN without spin–orbit coupling, in VASP, with plane waves to 500 eV on a 4×4×2 mesh. rVV10, which serves the forces, is left out. No Hubbard term is added. The moments were started parallel, which needn't be the lowest order, and the cell ended with 16.0 μB. That state is kept at every temperature. That parts the two spins' edges by 2 meV for holes and over 1.2 eV for electrons. Once heat disorders the moments both spins would count alike, which can double a band's effective density of states and add up to (k/e) ln 2 to the size of its Seebeck coefficient.

VASP printed these iterations, with the energy, its change and the residuals:

```
       N       E                     dE             d eps       ncg     rms          rms(c)
DAV:   1     0.402937464812E+04    0.40294E+04   -0.10391E+05 17010   0.136E+03
DAV:   2     0.359563627402E+03   -0.36698E+04   -0.34250E+04 23445   0.613E+02
DAV:   3    -0.481961632402E+03   -0.84153E+03   -0.79310E+03 28905   0.280E+02
DAV:   4    -0.573626880609E+03   -0.91665E+02   -0.85231E+02 30960   0.104E+02
DAV:   5    -0.581036561518E+03   -0.74097E+01   -0.70624E+01 29325   0.248E+01
DAV:   6    -0.583133642614E+03   -0.20971E+01   -0.20713E+01 31200   0.903E+00    0.870E+01
DAV:   7    -0.481490006626E+03    0.10164E+03   -0.38675E+01 26955   0.248E+01    0.627E+01
DAV:   8    -0.477305173505E+03    0.41848E+01   -0.31360E+01 29280   0.233E+01    0.391E+01
DAV:   9    -0.477436351393E+03   -0.13118E+00   -0.97499E+00 29460   0.111E+01    0.204E+01
DAV:  10    -0.476576586622E+03    0.85976E+00   -0.82359E+00 28605   0.134E+01    0.117E+01
DAV:  11    -0.476501802182E+03    0.74784E-01   -0.10848E+00 26685   0.334E+00    0.891E+00
DAV:  12    -0.476234287681E+03    0.26751E+00   -0.32037E-01 29790   0.293E+00    0.839E+00
DAV:  13    -0.476108895684E+03    0.12539E+00   -0.13947E-01 28710   0.157E+00    0.421E+00
DAV:  14    -0.475943229914E+03    0.16567E+00   -0.81177E-02 28110   0.173E+00    0.263E+00
DAV:  15    -0.475919522805E+03    0.23707E-01   -0.10870E-01 28515   0.113E+00    0.182E+00
DAV:  16    -0.475850350900E+03    0.69172E-01   -0.32616E-02 29040   0.102E+00    0.146E+00
DAV:  17    -0.475807645844E+03    0.42705E-01   -0.19441E-02 27600   0.612E-01    0.582E-01
DAV:  18    -0.475749269074E+03    0.58377E-01   -0.21998E-02 27330   0.918E-01    0.169E+00
DAV:  19    -0.475717394584E+03    0.31874E-01   -0.33458E-02 26985   0.879E-01    0.692E-01
DAV:  20    -0.475709836525E+03    0.75581E-02   -0.19936E-02 28695   0.546E-01    0.200E+00
DAV:  21    -0.475709134357E+03    0.70217E-03   -0.51337E-03 26805   0.223E-01    0.166E+00
DAV:  22    -0.475707117348E+03    0.20170E-02   -0.16637E-03 27660   0.228E-01    0.682E-01
DAV:  23    -0.475705778403E+03    0.13389E-02   -0.30765E-03 27975   0.256E-01    0.993E-01
DAV:  24    -0.475705603771E+03    0.17463E-03   -0.14517E-03 25275   0.133E-01    0.338E-01
DAV:  25    -0.475705567390E+03    0.36381E-04   -0.30878E-04 19650   0.771E-02    0.201E-01
DAV:  26    -0.475705551038E+03    0.16352E-04   -0.12377E-04 16245   0.686E-02    0.219E-01
DAV:  27    -0.475705493488E+03    0.57550E-04   -0.77534E-05 14430   0.722E-02    0.124E-01
DAV:  28    -0.475705477434E+03    0.16054E-04   -0.78861E-05 14535   0.656E-02    0.373E-02
DAV:  29    -0.475705471570E+03    0.58641E-05   -0.40130E-05 13155   0.564E-02
   1 F= -.47570547E+03 E0= -.47570547E+03  d E =-.532202E-09  mag=    15.9999
```

Transport needs the bands' slopes within a few kT of each edge, which a uniform mesh smooths over where a valley is narrow. So the levels were found on an 8×6×2 mesh. No band bends sharply enough near an edge to need a finer spacing there. The mesh has 52 distinct k-points. 16 valence and 16 conduction levels come within 1.2 eV of the edges, and BoltzTraP2 fitted each by a Fourier series that reaches 92 Å in real space. The density, the levels and the fit took 4094 s on 60 CPUs (AMD EPYC).

These are the levels in eV that VASP returned at those k-points, beginning with the nearest to either edge. V1 is the highest valence level and C1 the lowest conduction level.

| k | V3 | V2 | V1 | C1 | C2 | C3 |
| --- | --- | --- | --- | --- | --- | --- |
| (0.5, 0, 0) | 0.6099 | 0.8402 | 0.8424 | 1.0899 | 1.1797 | 1.2651 |
| (0, 0, 0.5) | 0.3906 | 0.8379 | 0.8402 | 1.0758 | 1.1610 | 1.2402 |
| (0, 0, 0) | 0.3906 | 0.8379 | 0.8402 | 1.0759 | 1.1608 | 1.2403 |
| (0.5, 0, 0.5) | 0.6098 | 0.8401 | 0.8422 | 1.0897 | 1.1795 | 1.2653 |
| (0.375, 0, 0) | 0.5925 | 0.8396 | 0.8418 | 1.0886 | 1.1761 | 1.2617 |
| (0.375, 0, 0.5) | 0.5925 | 0.8395 | 0.8417 | 1.0885 | 1.1761 | 1.2618 |
| (0.25, 0, 0) | 0.5359 | 0.8392 | 0.8415 | 1.0844 | 1.1690 | 1.2524 |
| (0.25, 0, 0.5) | 0.5359 | 0.8392 | 0.8414 | 1.0843 | 1.1690 | 1.2526 |
| (0.125, 0, 0) | 0.4520 | 0.8385 | 0.8408 | 1.0787 | 1.1631 | 1.2436 |
| (0.125, 0, 0.5) | 0.4521 | 0.8385 | 0.8408 | 1.0786 | 1.1633 | 1.2436 |
| (0, 0.167, 0.5) | 0.4997 | 0.7941 | 0.7964 | 1.0931 | 1.1675 | 1.2501 |
| (0, 0.167, 0) | 0.4996 | 0.7941 | 0.7963 | 1.0934 | 1.1672 | 1.2502 |
| (0.125, −0.167, 0.5) | 0.5592 | 0.7998 | 0.8021 | 1.0940 | 1.1715 | 1.2486 |
| (0.125, −0.167, 0) | 0.5592 | 0.7998 | 0.8021 | 1.0941 | 1.1713 | 1.2486 |
| (0.125, 0.167, 0.5) | 0.4753 | 0.7879 | 0.7902 | 1.0969 | 1.1687 | 1.2592 |
| (0.125, 0.167, 0) | 0.4751 | 0.7879 | 0.7902 | 1.0972 | 1.1685 | 1.2591 |
| (0.25, −0.167, 0) | 0.6135 | 0.8004 | 0.8028 | 1.0982 | 1.1782 | 1.2587 |
| (0.25, −0.167, 0.5) | 0.6134 | 0.8005 | 0.8028 | 1.0983 | 1.1784 | 1.2588 |
| (0.25, 0.167, 0.5) | 0.5396 | 0.7817 | 0.7839 | 1.1014 | 1.1761 | 1.2684 |
| (0.25, 0.167, 0) | 0.5396 | 0.7817 | 0.7840 | 1.1017 | 1.1762 | 1.2682 |
| (0.375, −0.167, 0) | 0.6481 | 0.7921 | 0.7945 | 1.1019 | 1.1857 | 1.2743 |
| (0.375, −0.167, 0.5) | 0.6479 | 0.7921 | 0.7945 | 1.1019 | 1.1857 | 1.2744 |
| (0.375, 0.167, 0.5) | 0.6122 | 0.7787 | 0.7810 | 1.1033 | 1.1859 | 1.2759 |
| (0.5, 0.167, 0.5) | 0.6487 | 0.7824 | 0.7847 | 1.1033 | 1.1898 | 1.2802 |
| (0.375, 0.167, 0) | 0.6122 | 0.7786 | 0.7810 | 1.1034 | 1.1860 | 1.2756 |
| (0.5, 0.167, 0) | 0.6489 | 0.7824 | 0.7848 | 1.1035 | 1.1900 | 1.2800 |
| (0.5, 0.5, 0) | 0.5155 | 0.7850 | 0.7878 | 1.1573 | 1.2047 | 1.3133 |
| (0.5, 0.5, 0.5) | 0.5156 | 0.7850 | 0.7877 | 1.1573 | 1.2047 | 1.3133 |
| (0.125, −0.333, 0.5) | 0.5610 | 0.7357 | 0.7376 | 1.1339 | 1.1815 | 1.2676 |
| (0, 0.333, 0.5) | 0.5589 | 0.7018 | 0.7040 | 1.1341 | 1.1784 | 1.2728 |
| (0.125, −0.333, 0) | 0.5611 | 0.7357 | 0.7376 | 1.1341 | 1.1813 | 1.2677 |
| (0, 0.333, 0) | 0.5590 | 0.7019 | 0.7040 | 1.1344 | 1.1783 | 1.2727 |
| (0.25, −0.333, 0) | 0.5712 | 0.7614 | 0.7634 | 1.1352 | 1.1884 | 1.2766 |
| (0.25, −0.333, 0.5) | 0.5712 | 0.7614 | 0.7634 | 1.1353 | 1.1886 | 1.2766 |
| (0.375, 0.333, 0.5) | 0.6137 | 0.7152 | 0.7176 | 1.1354 | 1.2029 | 1.3046 |
| (0.5, 0.333, 0) | 0.6073 | 0.7482 | 0.7508 | 1.1355 | 1.2048 | 1.3061 |
| (0.5, 0.333, 0.5) | 0.6073 | 0.7483 | 0.7507 | 1.1355 | 1.2048 | 1.3062 |
| (0.375, 0.333, 0) | 0.6137 | 0.7152 | 0.7176 | 1.1357 | 1.2030 | 1.3045 |
| (0.375, −0.333, 0) | 0.5907 | 0.7654 | 0.7678 | 1.1357 | 1.1979 | 1.2941 |
| (0.375, −0.333, 0.5) | 0.5907 | 0.7655 | 0.7678 | 1.1359 | 1.1980 | 1.2942 |
| (0.125, 0.333, 0.5) | 0.5753 | 0.6784 | 0.6807 | 1.1362 | 1.1814 | 1.2900 |
| (0.25, 0.333, 0.5) | 0.6106 | 0.6786 | 0.6809 | 1.1363 | 1.1920 | 1.3003 |
| (0.125, 0.333, 0) | 0.5752 | 0.6784 | 0.6807 | 1.1365 | 1.1813 | 1.2899 |
| (0.25, 0.333, 0) | 0.6105 | 0.6786 | 0.6809 | 1.1367 | 1.1921 | 1.3002 |
| (0.375, 0.5, 0) | 0.4968 | 0.7753 | 0.7779 | 1.1579 | 1.2009 | 1.3069 |
| (0.375, 0.5, 0.5) | 0.4969 | 0.7752 | 0.7779 | 1.1579 | 1.2009 | 1.3069 |
| (0.25, 0.5, 0.5) | 0.4744 | 0.7444 | 0.7468 | 1.1598 | 1.1913 | 1.2953 |
| (0.25, 0.5, 0) | 0.4744 | 0.7444 | 0.7467 | 1.1600 | 1.1913 | 1.2954 |
| (0.125, 0.5, 0.5) | 0.4741 | 0.6987 | 0.7009 | 1.1623 | 1.1816 | 1.2885 |
| (0.125, 0.5, 0) | 0.4740 | 0.6987 | 0.7009 | 1.1626 | 1.1816 | 1.2885 |
| (0, 0.5, 0.5) | 0.4789 | 0.6713 | 0.6735 | 1.1632 | 1.1778 | 1.2878 |
| (0, 0.5, 0) | 0.4789 | 0.6711 | 0.6733 | 1.1633 | 1.1778 | 1.2879 |

BoltzTraP2 returned 0.8424 eV for the valence band's top and 1.0758 eV for the conduction band's bottom. Their difference is a gap of 0.233 eV, against 0.248 eV in the run that relaxed the cell, which had rVV10 and other settings. The gap is left as it is, with no hybrid's correction.

A series can swing between its points, so 36 further k-points beside the edges were calculated and kept out of the fit:

| k | V1 calculated | V1 fitted | C1 calculated | C1 fitted |
| --- | --- | --- | --- | --- |
| (−0.005, 0.005, −0.035) | 0.8402 | 0.8402 | 1.0759 | 1.0759 |
| (0.014, −0.026, −0.026) | 0.8392 | 0.8391 | 1.0763 | 1.0764 |
| (−0.035, −0.016, 0.096) | 0.8397 | 0.8400 | 1.0764 | 1.0764 |
| (0.028, −0.068, 0.176) | 0.8330 | 0.8330 | 1.0788 | 1.0789 |
| (−0.005, 0.005, 0.464) | 0.8402 | 0.8402 | 1.0758 | 1.0758 |
| (0.014, −0.026, 0.474) | 0.8392 | 0.8391 | 1.0762 | 1.0763 |
| (−0.035, −0.016, −0.404) | 0.8396 | 0.8400 | 1.0762 | 1.0763 |
| (0.028, −0.068, −0.323) | 0.8330 | 0.8330 | 1.0788 | 1.0789 |
| (0.12, 0.005, −0.035) | 0.8406 | 0.8408 | 1.0785 | 1.0786 |
| (0.139, −0.026, −0.026) | 0.8407 | 0.8394 | 1.0794 | 1.0794 |
| (0.09, −0.016, 0.096) | 0.8405 | 0.8400 | 1.0774 | 1.0774 |
| (0.153, −0.068, 0.176) | 0.8358 | 0.8331 | 1.0819 | 1.0819 |
| (0.12, 0.005, 0.464) | 0.8406 | 0.8408 | 1.0784 | 1.0785 |
| (0.139, −0.026, 0.474) | 0.8408 | 0.8394 | 1.0793 | 1.0793 |
| (0.09, −0.016, −0.404) | 0.8406 | 0.8400 | 1.0773 | 1.0773 |
| (0.153, −0.068, −0.323) | 0.8357 | 0.8331 | 1.0820 | 1.0819 |
| (0.245, 0.005, −0.035) | 0.8412 | 0.8416 | 1.0842 | 1.0843 |
| (0.264, −0.026, −0.026) | 0.8415 | 0.8395 | 1.0851 | 1.0850 |
| (0.215, −0.016, 0.096) | 0.8417 | 0.8406 | 1.0827 | 1.0827 |
| (0.278, −0.068, 0.176) | 0.8362 | 0.8318 | 1.0874 | 1.0874 |
| (0.245, 0.005, 0.464) | 0.8411 | 0.8415 | 1.0841 | 1.0841 |
| (0.264, −0.026, 0.474) | 0.8415 | 0.8394 | 1.0851 | 1.0850 |
| (0.215, −0.016, −0.404) | 0.8417 | 0.8405 | 1.0827 | 1.0826 |
| (0.278, −0.068, −0.323) | 0.8362 | 0.8317 | 1.0876 | 1.0873 |
| (0.37, 0.005, −0.035) | 0.8416 | 0.8419 | 1.0886 | 1.0885 |
| (0.389, −0.026, −0.026) | 0.8413 | 0.8395 | 1.0891 | 1.0891 |
| (0.34, −0.016, 0.096) | 0.8418 | 0.8407 | 1.0877 | 1.0877 |
| (0.403, −0.068, 0.176) | 0.8342 | 0.8297 | 1.0912 | 1.0912 |
| (0.495, 0.005, −0.035) | 0.8423 | 0.8423 | 1.0900 | 1.0899 |
| (−0.486, −0.026, −0.026) | 0.8408 | 0.8406 | 1.0903 | 1.0903 |
| (0.465, −0.016, 0.096) | 0.8419 | 0.8413 | 1.0899 | 1.0899 |
| (−0.472, −0.068, 0.176) | 0.8317 | 0.8303 | 1.0923 | 1.0923 |
| (0.495, 0.005, 0.464) | 0.8421 | 0.8421 | 1.0897 | 1.0897 |
| (−0.486, −0.026, 0.474) | 0.8406 | 0.8404 | 1.0901 | 1.0901 |
| (0.465, −0.016, −0.404) | 0.8418 | 0.8412 | 1.0897 | 1.0897 |
| (−0.472, −0.068, −0.323) | 0.8317 | 0.8303 | 1.0922 | 1.0922 |

Over all the bands, weighted by how near each level is to its edge, the root mean square miss is 1.4 meV. The series doesn't overshoot the calculated edges.

### Valleys and band edges

A valley is a minimum of a band's distance from the gap. Minima with a barrier of under 15 meV between them count as one valley, which is placed at a point of symmetry if it holds one, and its depth is that of its lowest point. These lie within 0.3 eV of their edge. Copies are those that symmetry makes, less any that are joined in that way, and more copies or bands hold more carriers at the same energy. Each band here holds one electron to a cell, since the two spins are counted apart.

| Carriers | k | Depth (eV) | Copies | Bands |
| --- | --- | --- | --- | --- |
| holes | (0.5, 0, 0) | 0.000 | 1 | 2 |
| holes | (0.5, 0.5, 0) | 0.055 | 1 | 1 |
| holes | (0.5, 0.5, 0.5) | 0.057 | 1 | 1 |
| holes | (−0.45, 0.2, 0) | 0.186 | 2 | 2 |
| electrons | (0, 0, 0.5) | 0.000 | 1 | 1 |
| electrons | (0, 0, 0) | 0.085 | 1 | 1 |
| electrons | (0, 0, 0.5) | 0.164 | 1 | 1 |
| electrons | (0, 0, 0.5) | 0.217 | 1 | 1 |
| electrons | (0, 0, 0) | 0.272 | 1 | 1 |

The highest valence band is 0.17 eV wide among the calculated points, and the lowest conduction band 0.09 eV.

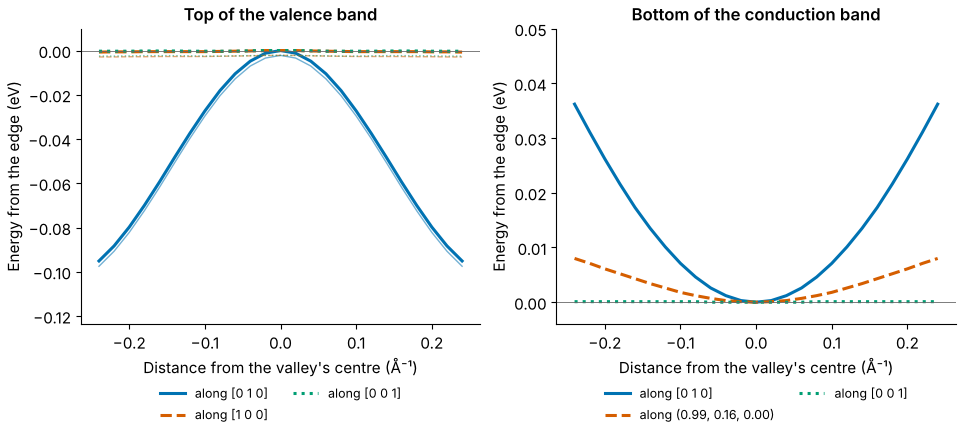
The interpolated bands of Rb3Er2Cl3O12 (S9) near each edge, in r²SCAN, along the three principal axes of that side's conductivity. Thick lines are the band at the edge, and thin ones any of the next three that come into view. The two panels have their own scales.

The band at the holes' edge, in eV from that edge, through k = (0.5, 0, 0):

| Distance (Å⁻¹) | Along [0 1 0] | Along [1 0 0] | Along [0 0 1] |
| --- | --- | --- | --- |
| −0.24 | −0.0951 | −0.0007 | −0.0003 |
| −0.22 | −0.0883 | −0.0006 | −0.0003 |
| −0.20 | −0.0798 | −0.0006 | −0.0003 |
| −0.18 | −0.0700 | −0.0005 | −0.0002 |
| −0.16 | −0.0594 | −0.0005 | −0.0002 |
| −0.14 | −0.0483 | −0.0005 | −0.0002 |
| −0.12 | −0.0375 | −0.0005 | −0.0003 |
| −0.10 | −0.0273 | −0.0005 | −0.0003 |
| −0.08 | −0.0181 | −0.0004 | −0.0003 |
| −0.06 | −0.0105 | −0.0003 | −0.0003 |
| −0.04 | −0.0048 | −0.0002 | −0.0001 |
| −0.02 | −0.0012 | 0.0000 | 0.0000 |
| 0.00 | 0.0000 | 0.0000 | 0.0000 |
| 0.02 | −0.0012 | 0.0000 | 0.0000 |
| 0.04 | −0.0048 | −0.0002 | −0.0001 |
| 0.06 | −0.0105 | −0.0003 | −0.0003 |
| 0.08 | −0.0181 | −0.0004 | −0.0003 |
| 0.10 | −0.0273 | −0.0005 | −0.0003 |
| 0.12 | −0.0375 | −0.0005 | −0.0003 |
| 0.14 | −0.0483 | −0.0005 | −0.0002 |
| 0.16 | −0.0594 | −0.0005 | −0.0002 |
| 0.18 | −0.0700 | −0.0005 | −0.0002 |
| 0.20 | −0.0798 | −0.0006 | −0.0003 |
| 0.22 | −0.0883 | −0.0006 | −0.0003 |
| 0.24 | −0.0951 | −0.0007 | −0.0003 |

Its rise is its mean move away from the gap at ±0.04 Å⁻¹, and a parabola has m/mₑ = 3.81 eV Å² × k² over that rise. These masses are the fitted series' at this one point, and the next section's average over all the warm carriers.

| Along | Rise (meV) | Mass (mₑ) |
| --- | --- | --- |
| [0 1 0] | 4.80 | 1.3 |
| [1 0 0] | 0.20 | flat |
| [0 0 1] | 0.10 | flat |

The band at the electrons' edge, in eV from that edge, through k = (0, 0, 0.5):

| Distance (Å⁻¹) | Along [0 1 0] | Along (0.99, 0.16, 0.00) | Along [0 0 1] |
| --- | --- | --- | --- |
| −0.24 | 0.0362 | 0.0080 | 0.0001 |
| −0.22 | 0.0311 | 0.0071 | 0.0001 |
| −0.20 | 0.0262 | 0.0061 | 0.0001 |
| −0.18 | 0.0216 | 0.0052 | 0.0001 |
| −0.16 | 0.0173 | 0.0043 | 0.0001 |
| −0.14 | 0.0135 | 0.0034 | 0.0001 |
| −0.12 | 0.0101 | 0.0026 | 0.0001 |
| −0.10 | 0.0071 | 0.0018 | 0.0001 |
| −0.08 | 0.0046 | 0.0012 | 0.0001 |
| −0.06 | 0.0026 | 0.0007 | 0.0000 |
| −0.04 | 0.0012 | 0.0003 | 0.0000 |
| −0.02 | 0.0003 | 0.0001 | 0.0000 |
| 0.00 | 0.0000 | 0.0000 | 0.0000 |
| 0.02 | 0.0003 | 0.0001 | 0.0000 |
| 0.04 | 0.0012 | 0.0003 | 0.0000 |
| 0.06 | 0.0026 | 0.0007 | 0.0000 |
| 0.08 | 0.0046 | 0.0012 | 0.0001 |
| 0.10 | 0.0071 | 0.0018 | 0.0001 |
| 0.12 | 0.0101 | 0.0026 | 0.0001 |
| 0.14 | 0.0135 | 0.0034 | 0.0001 |
| 0.16 | 0.0173 | 0.0043 | 0.0001 |
| 0.18 | 0.0216 | 0.0052 | 0.0001 |
| 0.20 | 0.0262 | 0.0061 | 0.0001 |
| 0.22 | 0.0311 | 0.0071 | 0.0001 |
| 0.24 | 0.0362 | 0.0080 | 0.0001 |

Its rises and masses are found in the same way. A rise that is smaller than the fit's miss gives only a rough mass.

| Along | Rise (meV) | Mass (mₑ) |
| --- | --- | --- |
| [0 1 0] | 1.20 | 5.1 |
| (0.99, 0.16, 0.00) | 0.30 | 20 |
| [0 0 1] | 0.00 | flat |

### Effective masses

The mass that counts for conduction averages over every valley and band that the carriers occupy. With one time τ between collisions, σ = ne²τ/m, so the calculated σ/τ and n give the tensor 1/m without any knowledge of τ.

For holes at 300 K, BoltzTraP2 returned these densities and conductivities, with σ/τ in 10¹⁶ S/(m s):

| Fermi level into the band (eV) | Holes per cm³ | xx | xy | xz | yy | yz | zz |
| --- | --- | --- | --- | --- | --- | --- | --- |
| −0.280 | 1.03×10¹⁶ | 0.0006 | −0.0016 | 0.0000 | 0.0126 | 0.0000 | 0.0000 |
| −0.260 | 2.23×10¹⁶ | 0.0012 | −0.0035 | 0.0000 | 0.0273 | 0.0000 | 0.0000 |
| −0.240 | 4.83×10¹⁶ | 0.0027 | −0.0076 | 0.0000 | 0.0591 | 0.0000 | 0.0000 |
| −0.220 | 1.05×10¹⁷ | 0.0058 | −0.0164 | 0.0000 | 0.1281 | 0.0000 | 0.0000 |
| −0.200 | 2.27×10¹⁷ | 0.0125 | −0.0355 | 0.0000 | 0.2776 | 0.0000 | 0.0000 |
| −0.180 | 4.92×10¹⁷ | 0.0271 | −0.0769 | 0.0000 | 0.6015 | 0.0000 | 0.0000 |
| −0.160 | 1.07×10¹⁸ | 0.0587 | −0.1666 | 0.0000 | 1.3029 | 0.0001 | 0.0000 |
| −0.140 | 2.31×10¹⁸ | 0.1272 | −0.3603 | 0.0000 | 2.8194 | 0.0001 | 0.0001 |
| −0.120 | 4.98×10¹⁸ | 0.2750 | −0.7776 | −0.0001 | 6.0888 | 0.0003 | 0.0002 |
| −0.100 | 1.07×10¹⁹ | 0.5932 | −1.6696 | −0.0001 | 13.0937 | 0.0006 | 0.0003 |
| −0.080 | 2.29×10¹⁹ | 1.2719 | −3.5467 | −0.0002 | 27.9039 | 0.0012 | 0.0007 |
| −0.060 | 4.82×10¹⁹ | 2.6954 | −7.3667 | −0.0005 | 58.3623 | 0.0025 | 0.0015 |
| −0.040 | 9.84×10¹⁹ | 5.5827 | −14.6291 | −0.0010 | 117.6330 | 0.0050 | 0.0029 |

Between those rows, the 5.0×10¹⁸ holes per cm³ of a net doping of 10¹⁷ have this σ/τ, in the same unit:

```
    0.275861    -0.779888    -0.000052
   -0.779888     6.107013     0.000260
   -0.000052     0.000260     0.000156
```

Dividing by ne²/mₑ = 14.09, also in that unit, gives 1/m in 1/mₑ:

```
    0.01958    -0.05536     0.00000
   -0.05536     0.43350     0.00002
    0.00000     0.00002     0.00001
```

Its principal masses are 2.3 along [0 1 0], over 30 along [1 0 0] and over 30 along [0 0 1]. The conductivity mass of grains side by side is their harmonic mean, 6.62 mₑ. The Fermi level lies 0.120 eV from the edge, inside the gap, where one parabolic band of free electrons would hold 2.42×10¹⁷ per cm³. The density-of-states mass is therefore (5.00×10¹⁸/2.42×10¹⁷)^(2/3) = 7.53 mₑ.

With four different tenths of the k-points left out of the fit, though never the two at the edges, the conductivity mass is 6.589, 6.650, 6.567 and 6.627. Its largest change, 0.054 mₑ, is taken as the error from the sampling.

For electrons at 300 K, BoltzTraP2 returned these densities and conductivities, with σ/τ in 10¹⁶ S/(m s):

| Fermi level into the band (eV) | Electrons per cm³ | xx | xy | xz | yy | yz | zz |
| --- | --- | --- | --- | --- | --- | --- | --- |
| −0.273 | 1.01×10¹⁶ | 0.0002 | −0.0005 | 0.0000 | 0.0030 | 0.0000 | 0.0000 |
| −0.253 | 2.20×10¹⁶ | 0.0004 | −0.0010 | 0.0000 | 0.0066 | 0.0000 | 0.0000 |
| −0.233 | 4.77×10¹⁶ | 0.0009 | −0.0022 | 0.0000 | 0.0142 | 0.0000 | 0.0000 |
| −0.213 | 1.03×10¹⁷ | 0.0020 | −0.0047 | 0.0000 | 0.0309 | 0.0000 | 0.0000 |
| −0.193 | 2.24×10¹⁷ | 0.0043 | −0.0101 | 0.0000 | 0.0669 | 0.0000 | 0.0000 |
| −0.173 | 4.85×10¹⁷ | 0.0092 | −0.0219 | 0.0000 | 0.1450 | 0.0000 | 0.0000 |
| −0.153 | 1.05×10¹⁸ | 0.0200 | −0.0474 | 0.0000 | 0.3139 | 0.0000 | 0.0000 |
| −0.133 | 2.27×10¹⁸ | 0.0433 | −0.1026 | 0.0000 | 0.6791 | 0.0000 | 0.0000 |
| −0.113 | 4.91×10¹⁸ | 0.0932 | −0.2215 | 0.0000 | 1.4652 | 0.0001 | 0.0001 |
| −0.093 | 1.06×10¹⁹ | 0.1995 | −0.4758 | 0.0000 | 3.1452 | 0.0001 | 0.0002 |
| −0.073 | 2.26×10¹⁹ | 0.4211 | −1.0111 | −0.0001 | 6.6767 | 0.0003 | 0.0005 |
| −0.053 | 4.74×10¹⁹ | 0.8636 | −2.1027 | −0.0002 | 13.8530 | 0.0006 | 0.0010 |
| −0.033 | 9.65×10¹⁹ | 1.6775 | −4.1893 | −0.0003 | 27.4815 | 0.0011 | 0.0019 |

Between those rows, the 5.0×10¹⁸ electrons per cm³ of a net doping of 10¹⁷ have this σ/τ, in the same unit:

```
    0.094832    -0.225354    -0.000017
   -0.225354     1.490585     0.000061
   -0.000017     0.000061     0.000104
```

Dividing by ne²/mₑ = 14.09, also in that unit, gives 1/m in 1/mₑ:

```
    0.00673    -0.01600     0.00000
   -0.01600     0.10581     0.00000
    0.00000     0.00000     0.00001
```

Its principal masses are 9.2 along [0 1 0], over 30 along (0.99, 0.16, 0.00) and over 30 along [0 0 1]. The conductivity mass of grains side by side is their harmonic mean, 26.7 mₑ. The Fermi level lies 0.113 eV from the edge, inside the gap, where one parabolic band of free electrons would hold 3.16×10¹⁷ per cm³. The density-of-states mass is therefore (5.00×10¹⁸/3.16×10¹⁷)^(2/3) = 6.30 mₑ.

With four different tenths of the k-points left out of the fit, though never the two at the edges, the conductivity mass is 26.68, 26.62, 26.66 and 26.66. Its largest change, 0.031 mₑ, is taken as the error from the sampling. BoltzTraP2's four fits and sums, for both carriers, took 14 s on 4 CPUs (Intel Xeon).

Hotter carriers reach further from the edge, where a band is no longer a parabola and other valleys begin:

| Carriers | T (K) | Lightest | Middle | Heaviest | Conductivity mass | Density-of-states mass |
| --- | --- | --- | --- | --- | --- | --- |
| holes | 300 | 2.27 | over 30 | over 30 | 6.62 | 7.53 |
| holes | 600 | 3.40 | over 30 | over 30 | 9.42 | 5.33 |
| holes | 900 | 4.66 | over 30 | over 30 | 12.3 | 4.33 |
| electrons | 300 | 9.23 | over 30 | over 30 | 26.7 | 6.30 |
| electrons | 600 | 18.7 | over 30 | over 30 | over 30 | 5.06 |
| electrons | 900 | over 30 | over 30 | over 30 | over 30 | 4.51 |

### The undoped crystal

A band holds carriers as N = 2(m kT/2πħ²)^(3/2) levels at its edge would, with m the density-of-states mass above. Heat then excites nᵢ = √(N_c N_v) exp(−E_g/2kT) of each kind. The gap is 0.233 eV, as these bands have it, with no hybrid's correction, which may make nᵢ too high, and is kept at its value for atoms at rest.

| T (K) | N_c (per cm³) | N_v (per cm³) | E_g/2kT | nᵢ (per cm³) | Fermi level above the valence top (eV) |
| --- | --- | --- | --- | --- | --- |
| 300 | 3.97×10²⁰ | 5.19×10²⁰ | 4.51 | 4.97×10¹⁸ | 0.120 |
| 600 | 8.08×10²⁰ | 8.74×10²⁰ | 2.26 | 8.79×10¹⁹ | 0.119 |
| 900 | 1.25×10²¹ | 1.18×10²¹ | 1.50 | 2.69×10²⁰ | 0.114 |

### Limits

A mass's error bar is its largest change when a tenth of the k-points is left out of the fit. That covers the sampling alone, and not the functional or the model. Heat excites so many carriers across this gap that a net doping of 10¹⁷ means 5.0×10¹⁸ holes or 5.0×10¹⁸ electrons per cm³ at 300 K, and the masses are for those. Spin–orbit coupling is left out of S9, though heavy elements make up much of a band edge in the run that relaxed the cell, so that side's mass is uncertain. Any open shell's filling is the one in which the run settled, and wasn't compared with others. The 4f electrons are held in the core, so their levels and moments, which may trap or scatter carriers, are left out. No Boltzmann mobility is given. Moments that heat has disordered would scatter the carriers and change their bands, which this calculation leaves out. Whether the crystal can be doped is a question for its defects.
